# Raman spectra of a single crystal: Ce2CuSi3S9F, polymorph F1

The nominal charges in Ce2CuSi3S9F are Ce +3, Cu +1, Si +4, S -2 and F -1.

The state of this polymorph that was run is F1-1.

The modes are from r²SCAN+rVV10 with a Hubbard U of 3.66 eV on Ce, and the response to a field from HSE06, in our DFT code. The log of the vibrations tells of the spins and the U.

A single crystal shows a mode's Raman tensor entry by entry. With the laser polarised along i and the analyser along j, a line's area goes as the square of the entry ij, summed over a degenerate mode's partners, times (ν₀ − ν)⁴ (n + 1)/ν, as in a powder. So turning the crystal sorts the lines by symmetry. The tensors are those calculated for the Raman spectrum, in the Cartesian axes of the relaxed cell, and are printed in its log.

The largest area is that of the mode at 378 cm⁻¹ (A) in the geometry zz, where the squared entry is 64.3643 Å⁴/amu. With that as 100, at 532 nm and 300 K, the areas are:

| cm⁻¹ | Symmetry | xx | yy | zz | yz | xz | xy |
| --- | --- | --- | --- | --- | --- | --- | --- |
| 39.3 | A | 19.9 | 1.2 | 4.8 | 0.0 | 0.0 | 5.6 |
| 41.0 | B | 0.0 | 0.0 | 0.0 | 2.1 | 0.0 | 0.0 |
| 45.5 | A | 3.0 | 0.1 | 4.0 | 0.0 | 0.0 | 2.6 |
| 51.2 | A | 0.6 | 0.2 | 5.0 | 0.0 | 0.0 | 1.6 |
| 54.0 | B | 0.0 | 0.0 | 0.0 | 2.4 | 0.1 | 0.0 |
| 59.4 | A | 6.6 | 1.2 | 10.8 | 0.0 | 0.0 | 0.6 |
| 63.3 | A | 0.1 | 0.0 | 19.8 | 0.0 | 0.0 | 0.6 |
| 63.6 | B | 0.0 | 0.0 | 0.0 | 5.9 | 0.4 | 0.0 |
| 71.1 | B | 0.0 | 0.0 | 0.0 | 1.0 | 0.7 | 0.0 |
| 73.0 | A | 0.0 | 0.2 | 16.1 | 0.0 | 0.0 | 0.4 |
| 81.7 | B | 0.0 | 0.0 | 0.0 | 0.1 | 0.4 | 0.0 |
| 83.4 | A | 7.5 | 1.3 | 1.3 | 0.0 | 0.0 | 0.1 |
| 87.4 | B | 0.0 | 0.0 | 0.0 | 0.2 | 0.1 | 0.0 |
| 90.1 | B | 0.0 | 0.0 | 0.0 | 4.1 | 0.2 | 0.0 |
| 90.6 | A | 4.7 | 1.8 | 0.6 | 0.0 | 0.0 | 0.1 |
| 92.1 | A | 4.9 | 7.1 | 3.6 | 0.0 | 0.0 | 0.0 |
| 98.5 | B | 0.0 | 0.0 | 0.0 | 0.8 | 0.0 | 0.0 |
| 107.2 | A | 0.1 | 1.0 | 0.1 | 0.0 | 0.0 | 4.6 |
| 113.1 | B | 0.0 | 0.0 | 0.0 | 0.2 | 0.1 | 0.0 |
| 114.1 | A | 0.7 | 0.9 | 1.3 | 0.0 | 0.0 | 1.5 |
| 122.7 | B | 0.0 | 0.0 | 0.0 | 1.3 | 1.3 | 0.0 |
| 124.7 | B | 0.0 | 0.0 | 0.0 | 2.8 | 0.7 | 0.0 |
| 124.7 | A | 0.2 | 1.3 | 1.0 | 0.0 | 0.0 | 0.1 |
| 129.8 | A | 3.0 | 3.2 | 0.9 | 0.0 | 0.0 | 0.2 |
| 130.7 | B | 0.0 | 0.0 | 0.0 | 0.2 | 1.8 | 0.0 |
| 134.4 | B | 0.0 | 0.0 | 0.0 | 0.7 | 3.4 | 0.0 |
| 136.9 | A | 0.4 | 0.0 | 0.0 | 0.0 | 0.0 | 1.9 |
| 141.7 | A | 1.6 | 0.7 | 3.1 | 0.0 | 0.0 | 0.8 |
| 145.4 | B | 0.0 | 0.0 | 0.0 | 0.0 | 0.2 | 0.0 |
| 146.2 | A | 3.8 | 0.1 | 3.0 | 0.0 | 0.0 | 1.6 |
| 148.9 | B | 0.0 | 0.0 | 0.0 | 0.7 | 0.1 | 0.0 |
| 149.2 | A | 0.0 | 0.9 | 5.7 | 0.0 | 0.0 | 1.2 |
| 155.3 | B | 0.0 | 0.0 | 0.0 | 7.4 | 2.5 | 0.0 |
| 155.5 | A | 5.7 | 0.2 | 0.7 | 0.0 | 0.0 | 6.7 |
| 157.5 | B | 0.0 | 0.0 | 0.0 | 1.6 | 2.5 | 0.0 |
| 165.2 | B | 0.0 | 0.0 | 0.0 | 0.5 | 2.3 | 0.0 |
| 167.5 | A | 0.6 | 0.5 | 0.2 | 0.0 | 0.0 | 0.5 |
| 178.6 | A | 1.6 | 0.4 | 7.1 | 0.0 | 0.0 | 2.0 |
| 182.3 | B | 0.0 | 0.0 | 0.0 | 1.0 | 0.1 | 0.0 |
| 183.9 | A | 1.7 | 3.1 | 0.6 | 0.0 | 0.0 | 3.5 |
| 185.9 | B | 0.0 | 0.0 | 0.0 | 3.1 | 0.0 | 0.0 |
| 193.9 | A | 1.7 | 11.2 | 14.2 | 0.0 | 0.0 | 0.7 |
| 194.5 | B | 0.0 | 0.0 | 0.0 | 4.3 | 0.4 | 0.0 |
| 197.0 | B | 0.0 | 0.0 | 0.0 | 2.5 | 0.0 | 0.0 |
| 197.9 | A | 0.0 | 0.4 | 17.5 | 0.0 | 0.0 | 0.2 |
| 203.0 | B | 0.0 | 0.0 | 0.0 | 0.0 | 0.1 | 0.0 |
| 208.9 | A | 9.8 | 7.9 | 12.6 | 0.0 | 0.0 | 0.5 |
| 224.4 | B | 0.0 | 0.0 | 0.0 | 0.3 | 0.1 | 0.0 |
| 224.5 | A | 0.4 | 1.7 | 0.2 | 0.0 | 0.0 | 0.0 |
| 227.1 | A | 6.2 | 0.5 | 2.3 | 0.0 | 0.0 | 0.1 |
| 232.6 | B | 0.0 | 0.0 | 0.0 | 0.1 | 0.0 | 0.0 |
| 233.9 | A | 1.8 | 0.2 | 10.1 | 0.0 | 0.0 | 0.2 |
| 239.1 | B | 0.0 | 0.0 | 0.0 | 0.1 | 0.2 | 0.0 |
| 242.4 | A | 0.0 | 3.4 | 17.1 | 0.0 | 0.0 | 1.4 |
| 243.4 | B | 0.0 | 0.0 | 0.0 | 0.1 | 1.0 | 0.0 |
| 252.6 | A | 0.0 | 1.6 | 6.0 | 0.0 | 0.0 | 0.0 |
| 257.9 | B | 0.0 | 0.0 | 0.0 | 7.6 | 1.9 | 0.0 |
| 268.4 | A | 3.9 | 5.5 | 1.6 | 0.0 | 0.0 | 0.1 |
| 271.7 | B | 0.0 | 0.0 | 0.0 | 0.0 | 1.0 | 0.0 |
| 274.8 | A | 5.8 | 0.0 | 5.8 | 0.0 | 0.0 | 0.4 |
| 279.8 | B | 0.0 | 0.0 | 0.0 | 3.3 | 3.0 | 0.0 |
| 283.4 | A | 13.7 | 0.0 | 0.9 | 0.0 | 0.0 | 4.7 |
| 285.9 | B | 0.0 | 0.0 | 0.0 | 0.0 | 2.9 | 0.0 |
| 293.4 | A | 0.1 | 16.0 | 3.1 | 0.0 | 0.0 | 0.1 |
| 293.7 | B | 0.0 | 0.0 | 0.0 | 0.0 | 0.4 | 0.0 |
| 329.3 | B | 0.0 | 0.0 | 0.0 | 1.7 | 2.2 | 0.0 |
| 329.8 | A | 0.9 | 0.0 | 0.5 | 0.0 | 0.0 | 1.6 |
| 341.9 | B | 0.0 | 0.0 | 0.0 | 3.9 | 0.8 | 0.0 |
| 342.9 | A | 3.1 | 3.7 | 0.8 | 0.0 | 0.0 | 0.3 |
| 374.3 | B | 0.0 | 0.0 | 0.0 | 1.3 | 0.8 | 0.0 |
| 377.8 | A | 23.6 | 45.2 | 100.0 | 0.0 | 0.0 | 0.0 |
| 390.0 | B | 0.0 | 0.0 | 0.0 | 0.9 | 0.1 | 0.0 |
| 392.3 | A | 0.1 | 0.2 | 2.5 | 0.0 | 0.0 | 0.9 |
| 432.6 | A | 0.4 | 0.1 | 0.0 | 0.0 | 0.0 | 0.2 |
| 435.6 | B | 0.0 | 0.0 | 0.0 | 0.1 | 0.2 | 0.0 |
| 446.4 | B | 0.0 | 0.0 | 0.0 | 0.5 | 0.5 | 0.0 |
| 456.1 | A | 0.7 | 2.0 | 0.1 | 0.0 | 0.0 | 0.0 |
| 480.0 | A | 2.6 | 0.2 | 10.7 | 0.0 | 0.0 | 0.1 |
| 480.2 | B | 0.0 | 0.0 | 0.0 | 0.0 | 0.0 | 0.0 |
| 507.8 | A | 0.4 | 0.0 | 0.0 | 0.0 | 0.0 | 0.4 |
| 522.5 | B | 0.0 | 0.0 | 0.0 | 0.8 | 0.8 | 0.0 |
| 537.0 | A | 0.6 | 0.5 | 1.7 | 0.0 | 0.0 | 0.6 |
| 542.0 | A | 0.1 | 0.1 | 0.0 | 0.0 | 0.0 | 0.0 |
| 543.4 | B | 0.0 | 0.0 | 0.0 | 0.1 | 0.1 | 0.0 |
| 545.1 | B | 0.0 | 0.0 | 0.0 | 0.9 | 1.1 | 0.0 |
| 575.9 | A | 0.2 | 0.1 | 3.3 | 0.0 | 0.0 | 0.6 |
| 579.2 | B | 0.0 | 0.0 | 0.0 | 0.4 | 1.4 | 0.0 |
| 584.6 | A | 0.9 | 5.3 | 2.8 | 0.0 | 0.0 | 0.1 |
| 585.7 | B | 0.0 | 0.0 | 0.0 | 3.0 | 0.1 | 0.0 |
| 595.7 | A | 4.4 | 16.0 | 4.2 | 0.0 | 0.0 | 2.2 |
| 597.9 | B | 0.0 | 0.0 | 0.0 | 1.0 | 0.2 | 0.0 |
| 886.9 | A | 0.2 | 0.1 | 0.4 | 0.0 | 0.0 | 0.0 |
| 888.8 | B | 0.0 | 0.0 | 0.0 | 0.2 | 0.0 | 0.0 |

The polar modes' values are for transverse waves, and a geometry that makes a longitudinal or an oblique wave would shift them.

The Raman tensors are static ones, which hold for a laser well below the crystal's electronic transitions. On its k-mesh, r²SCAN+rVV10+U gives a gap of 2.15 eV and a smallest direct gap of 2.18 eV. The HSE06 run for the field gives a gap of 3.12 eV on its own mesh. The laser's 2.33 eV lies within the range of these gaps, so the light may be absorbed, and the scattering may be resonant or nearly so.

These gaps are only a guide to where absorption starts, since semilocal functionals tend to make gaps too small, a k-mesh can miss the band edges, and excitons are left out. The modes' frequencies and symmetries don't depend on the laser, but the strengths are those of scattering far from resonance, and a spectrum measured with this laser may have different ones.

A band gap doesn't give the energies of any transitions within the f shell of Ce, which can lie below it. One near the laser's energy could change the lines' strengths.

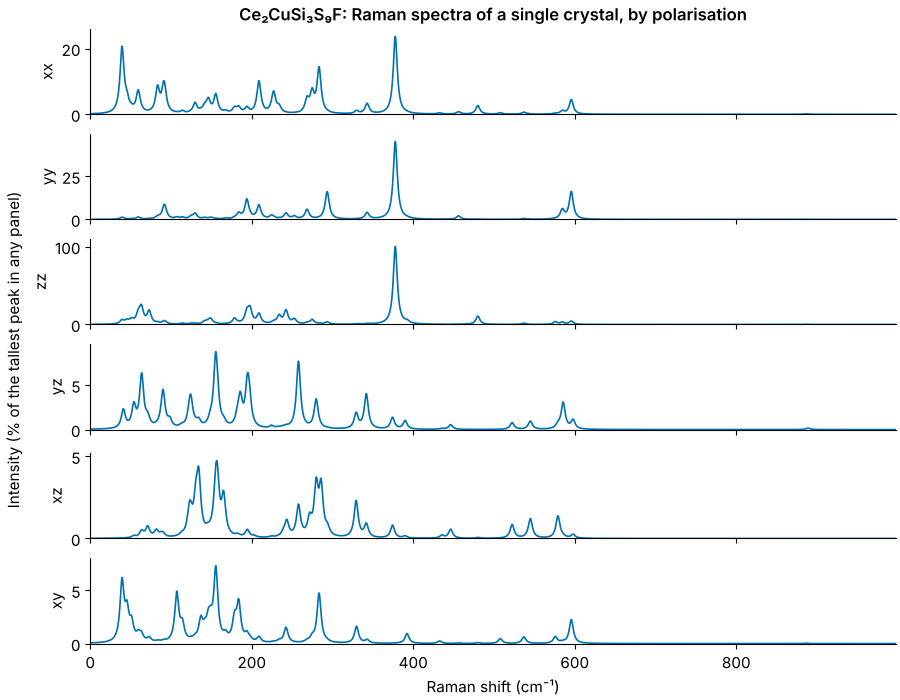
The Raman spectra of a single crystal of polymorph F1 of Ce2CuSi3S9F at 532 nm and 300 K, with resonance left out. Each panel's two letters are the Cartesian axes along which the incoming and the scattered light are polarised, and each has its own scale. Lines are drawn 6 cm⁻¹ wide.
